# The orderings of MgHg2B12O21 on framework F3

The nominal charges in MgHg2B12O21 are Mg +2, Hg +2, B +3 and O -2. This lists ways in which its elements can be arranged on one framework, each relaxed, atoms and cell together. These energies come from a learned interatomic potential, not from DFT, and are for static structures at zero pressure.

Framework F3 was taken from state S3. In its cell of 36 atoms, Mg and Hg share sites, which gives 3 arrangements. With the shared sites taken as alike it has space group R-3, and 6 symmetry operations map the cell on itself. Symmetry leaves 1 distinct ones, and all were relaxed.

The mean cell, in Å and degrees: a 7.180, b 7.587, c 7.621, α 60.3, β 79.7, γ 69.4
Its other atoms, in fractional coordinates:
B 0.765 0.412 0.661
B 0.237 0.257 0.000
B 0.303 0.234 0.667
B 0.697 0.438 0.995
B 0.772 0.744 0.995
B 0.229 0.593 0.333
B 0.303 0.569 0.000
B 0.695 0.770 0.326
B 0.763 0.079 0.328
B 0.234 0.924 0.668
B 0.303 0.900 0.331
B 0.696 0.104 0.661
O 0.778 0.205 0.736
O 0.775 0.486 0.788
O 0.777 0.202 0.125
O 0.217 0.470 0.538
O 0.225 0.183 0.874
O 0.229 0.463 0.925
O 0.501 0.513 0.001
O 0.787 0.537 0.067
O 0.785 0.819 0.121
O 0.779 0.536 0.458
O 0.214 0.804 0.870
O 0.221 0.517 0.207
O 0.211 0.802 0.261
O 0.499 0.831 0.317
O 0.768 0.874 0.404
O 0.779 0.152 0.455
O 0.781 0.868 0.791
O 0.222 0.134 0.204
O 0.230 0.847 0.541
O 0.220 0.131 0.595
O 0.500 0.169 0.660
The shared sites:
1 0.998 0.008 0.994
2 0.001 0.333 0.332
3 0.000 0.670 0.664

Each line gives the elements on the shared sites in that order, the space group before relaxing if it isn't P1, the number of arrangements that symmetry makes the same as this one, the relaxed volume in Å³/atom, and the energy in meV per atom above the lowest state of MgHg2B12O21 that the search found. 

Hg Mg Hg, P-1, ×3, 9.37, +3.4

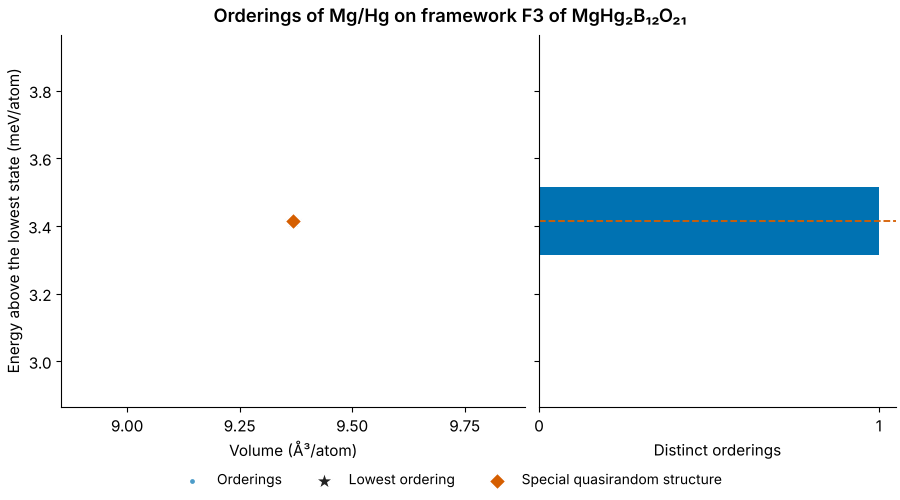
The 1 distinct orderings of Mg/Hg in the 36-atom cell of framework F3 lie from +3.4 to +3.4 meV/atom once relaxed. The special quasirandom structure lies at +3.4. The mean over all arrangements is +3.4.
